# Raman spectra of a single crystal: Al2ZnW3O13, polymorph F2

The nominal charges in Al2ZnW3O13 are Al +3, Zn +2, W +6 and O -2.

The state of this polymorph that was run is F2-1.

The modes are from r²SCAN+rVV10, and the response to a field from r²SCAN, in our DFT code.

A single crystal shows a mode's Raman tensor entry by entry. With the laser polarised along i and the analyser along j, a line's area goes as the square of the entry ij, summed over a degenerate mode's partners, times (ν₀ − ν)⁴ (n + 1)/ν, as in a powder. The tensors are those calculated for the Raman spectrum, in the Cartesian axes of the relaxed cell, and are printed in its log.

The largest area is that of the mode at 982 cm⁻¹ (A) in the geometry yy, where the squared entry is 50.0248 Å⁴/amu. With that as 100, at 532 nm and 300 K, the areas are:

| cm⁻¹ | Symmetry | xx | yy | zz | yz | xz | xy |
| --- | --- | --- | --- | --- | --- | --- | --- |
| 64.2 | A | 2.8 | 0.6 | 0.2 | 2.1 | 0.1 | 8.8 |
| 72.7 | A | 6.9 | 0.5 | 2.6 | 0.6 | 0.4 | 0.0 |
| 88.4 | A | 0.2 | 0.0 | 0.6 | 0.2 | 0.0 | 0.6 |
| 99.5 | A | 2.0 | 6.4 | 0.1 | 5.0 | 1.5 | 0.7 |
| 106.2 | A | 1.4 | 0.4 | 3.0 | 0.9 | 0.1 | 0.2 |
| 111.9 | A | 0.4 | 0.3 | 0.3 | 0.8 | 0.6 | 0.0 |
| 115.2 | A | 0.9 | 0.0 | 2.3 | 0.5 | 0.0 | 0.5 |
| 125.1 | A | 0.0 | 0.3 | 0.3 | 0.1 | 0.1 | 0.0 |
| 127.3 | A | 0.0 | 0.6 | 0.0 | 0.1 | 0.7 | 0.0 |
| 131.1 | A | 0.9 | 0.0 | 0.6 | 0.1 | 0.7 | 0.0 |
| 141.0 | A | 10.1 | 0.1 | 0.2 | 1.3 | 1.3 | 0.4 |
| 144.7 | A | 0.7 | 0.2 | 0.0 | 0.0 | 0.1 | 0.0 |
| 159.2 | A | 0.2 | 3.2 | 0.1 | 0.1 | 0.1 | 0.1 |
| 167.2 | A | 0.2 | 1.2 | 0.1 | 0.2 | 1.6 | 0.1 |
| 176.6 | A | 1.8 | 0.4 | 0.0 | 2.1 | 0.0 | 0.3 |
| 177.2 | A | 0.3 | 0.5 | 1.5 | 0.2 | 0.6 | 0.0 |
| 179.9 | A | 0.4 | 4.2 | 0.0 | 0.0 | 0.0 | 0.0 |
| 193.6 | A | 0.9 | 0.1 | 0.8 | 0.3 | 0.3 | 0.1 |
| 195.0 | A | 2.1 | 0.0 | 0.0 | 0.2 | 2.5 | 0.1 |
| 195.6 | A | 2.2 | 1.4 | 0.6 | 0.1 | 0.5 | 0.3 |
| 209.2 | A | 0.4 | 2.2 | 7.3 | 0.3 | 0.7 | 0.0 |
| 210.9 | A | 0.0 | 0.5 | 1.2 | 0.0 | 1.0 | 0.0 |
| 221.9 | A | 0.2 | 0.1 | 0.0 | 0.0 | 0.0 | 0.6 |
| 223.3 | A | 0.3 | 0.0 | 0.0 | 2.6 | 0.0 | 0.0 |
| 227.3 | A | 0.2 | 3.1 | 0.0 | 1.9 | 0.6 | 1.6 |
| 231.2 | A | 1.8 | 1.9 | 0.0 | 0.8 | 0.9 | 0.2 |
| 238.1 | A | 0.1 | 6.0 | 0.1 | 0.8 | 0.1 | 1.6 |
| 245.4 | A | 3.0 | 0.5 | 0.2 | 0.1 | 0.0 | 0.1 |
| 248.8 | A | 0.2 | 3.2 | 0.2 | 0.8 | 0.0 | 3.8 |
| 252.5 | A | 2.4 | 1.9 | 0.1 | 0.1 | 0.0 | 1.4 |
| 261.4 | A | 4.7 | 1.2 | 5.0 | 1.3 | 0.1 | 4.0 |
| 263.0 | A | 0.0 | 0.8 | 0.3 | 0.3 | 1.2 | 0.5 |
| 267.1 | A | 0.1 | 0.4 | 1.2 | 0.2 | 0.4 | 0.1 |
| 269.6 | A | 2.8 | 1.4 | 0.3 | 0.0 | 0.7 | 0.1 |
| 275.7 | A | 0.0 | 6.0 | 1.1 | 0.0 | 0.3 | 3.3 |
| 283.5 | A | 0.0 | 0.5 | 0.0 | 0.0 | 0.1 | 0.0 |
| 285.1 | A | 0.3 | 3.9 | 1.4 | 2.9 | 0.1 | 0.6 |
| 290.0 | A | 1.0 | 1.9 | 0.0 | 0.7 | 0.1 | 4.5 |
| 298.3 | A | 0.1 | 0.6 | 0.0 | 0.0 | 0.5 | 2.4 |
| 303.8 | A | 0.0 | 1.2 | 0.4 | 0.0 | 0.0 | 1.8 |
| 306.6 | A | 0.0 | 1.8 | 0.2 | 0.3 | 0.7 | 0.1 |
| 308.5 | A | 0.1 | 0.0 | 0.7 | 0.1 | 1.6 | 0.4 |
| 320.1 | A | 0.0 | 1.2 | 0.7 | 0.1 | 0.1 | 0.9 |
| 327.0 | A | 0.2 | 0.0 | 0.0 | 0.5 | 0.0 | 0.9 |
| 330.9 | A | 0.0 | 1.0 | 1.5 | 0.0 | 0.0 | 0.1 |
| 338.1 | A | 0.5 | 5.4 | 1.0 | 0.3 | 2.3 | 0.8 |
| 343.2 | A | 0.1 | 1.3 | 2.8 | 0.0 | 0.1 | 4.3 |
| 345.6 | A | 0.9 | 0.4 | 0.0 | 1.3 | 0.5 | 0.0 |
| 350.4 | A | 0.4 | 4.1 | 0.5 | 0.6 | 0.1 | 0.0 |
| 357.2 | A | 0.0 | 0.6 | 0.0 | 0.8 | 0.2 | 0.4 |
| 367.0 | A | 0.0 | 9.7 | 1.1 | 0.1 | 0.1 | 0.7 |
| 374.3 | A | 2.7 | 1.0 | 0.2 | 1.3 | 0.5 | 0.9 |
| 378.8 | A | 3.2 | 0.3 | 3.9 | 0.1 | 0.0 | 0.9 |
| 383.3 | A | 1.5 | 0.0 | 0.9 | 0.6 | 0.1 | 2.3 |
| 386.1 | A | 1.8 | 0.1 | 0.5 | 0.0 | 1.0 | 1.2 |
| 390.2 | A | 1.2 | 0.9 | 0.9 | 0.0 | 0.2 | 0.0 |
| 396.6 | A | 0.1 | 0.0 | 0.1 | 0.1 | 0.0 | 2.3 |
| 398.7 | A | 1.9 | 0.2 | 0.1 | 0.4 | 0.7 | 0.2 |
| 401.9 | A | 8.7 | 0.9 | 0.0 | 0.2 | 0.8 | 1.7 |
| 414.7 | A | 0.6 | 1.3 | 0.4 | 0.4 | 6.5 | 1.5 |
| 418.7 | A | 0.0 | 0.0 | 0.2 | 0.8 | 0.6 | 1.0 |
| 428.9 | A | 0.3 | 1.1 | 0.1 | 0.7 | 0.0 | 0.6 |
| 434.4 | A | 2.3 | 0.4 | 0.0 | 0.2 | 0.1 | 0.0 |
| 439.8 | A | 8.2 | 0.1 | 1.8 | 0.0 | 0.8 | 0.0 |
| 445.9 | A | 0.5 | 0.6 | 5.3 | 0.1 | 0.3 | 0.0 |
| 450.1 | A | 1.0 | 0.8 | 0.2 | 1.0 | 0.0 | 0.3 |
| 451.5 | A | 0.2 | 1.1 | 2.1 | 4.4 | 1.3 | 0.7 |
| 459.5 | A | 1.9 | 1.0 | 2.0 | 0.1 | 0.3 | 1.4 |
| 467.8 | A | 11.9 | 10.7 | 13.9 | 0.2 | 0.0 | 0.1 |
| 476.7 | A | 1.6 | 2.4 | 1.8 | 0.7 | 3.5 | 1.4 |
| 481.4 | A | 6.0 | 8.2 | 16.3 | 0.0 | 0.6 | 0.3 |
| 492.3 | A | 1.2 | 0.0 | 1.6 | 0.5 | 0.2 | 0.1 |
| 495.4 | A | 0.3 | 0.1 | 0.2 | 0.7 | 0.2 | 0.3 |
| 501.8 | A | 0.2 | 0.5 | 0.0 | 0.9 | 0.2 | 0.2 |
| 503.2 | A | 0.4 | 2.0 | 0.3 | 0.2 | 0.1 | 0.5 |
| 515.1 | A | 0.0 | 2.2 | 1.6 | 0.1 | 0.2 | 0.3 |
| 521.3 | A | 3.8 | 2.2 | 0.5 | 1.7 | 0.8 | 0.0 |
| 528.2 | A | 0.3 | 0.0 | 2.0 | 0.0 | 0.3 | 0.5 |
| 532.5 | A | 0.7 | 4.5 | 0.0 | 1.8 | 0.2 | 0.0 |
| 534.4 | A | 0.5 | 0.5 | 1.7 | 0.6 | 0.1 | 0.6 |
| 537.9 | A | 6.3 | 4.5 | 1.5 | 0.4 | 0.6 | 0.0 |
| 547.6 | A | 0.0 | 4.1 | 0.7 | 1.8 | 0.1 | 0.0 |
| 561.6 | A | 1.5 | 0.2 | 0.0 | 0.0 | 0.8 | 0.4 |
| 570.4 | A | 0.1 | 0.0 | 0.3 | 1.0 | 0.6 | 1.3 |
| 579.7 | A | 3.1 | 0.0 | 0.3 | 0.3 | 0.0 | 0.0 |
| 589.1 | A | 1.0 | 2.1 | 0.8 | 0.1 | 0.5 | 0.1 |
| 607.2 | A | 9.0 | 3.8 | 0.1 | 0.5 | 0.1 | 0.1 |
| 619.5 | A | 6.3 | 0.6 | 1.0 | 0.2 | 1.3 | 0.1 |
| 636.1 | A | 0.3 | 4.3 | 2.4 | 0.0 | 0.1 | 0.7 |
| 653.5 | A | 0.1 | 0.4 | 1.7 | 0.0 | 0.5 | 0.9 |
| 677.8 | A | 0.2 | 4.3 | 10.7 | 0.4 | 0.2 | 0.3 |
| 696.8 | A | 2.2 | 4.1 | 3.9 | 0.2 | 0.5 | 0.1 |
| 702.2 | A | 0.6 | 0.3 | 0.4 | 1.0 | 0.6 | 3.1 |
| 713.2 | A | 1.9 | 1.2 | 2.7 | 0.3 | 0.7 | 1.2 |
| 725.9 | A | 1.6 | 0.0 | 0.6 | 0.1 | 0.9 | 0.0 |
| 738.9 | A | 0.1 | 1.3 | 0.4 | 0.0 | 0.7 | 0.0 |
| 750.2 | A | 0.0 | 5.1 | 0.0 | 0.4 | 1.2 | 0.7 |
| 757.1 | A | 5.4 | 0.4 | 0.0 | 0.9 | 0.5 | 0.3 |
| 793.8 | A | 6.2 | 0.2 | 1.3 | 2.1 | 0.0 | 1.0 |
| 804.2 | A | 0.1 | 1.1 | 1.3 | 0.3 | 1.0 | 0.9 |
| 834.9 | A | 2.3 | 0.5 | 2.3 | 2.3 | 3.2 | 0.2 |
| 846.0 | A | 0.0 | 16.9 | 4.0 | 5.0 | 2.1 | 2.9 |
| 873.9 | A | 6.7 | 5.0 | 6.3 | 0.5 | 0.0 | 0.0 |
| 893.7 | A | 6.7 | 0.1 | 7.1 | 1.0 | 0.1 | 0.1 |
| 919.5 | A | 11.1 | 8.7 | 11.3 | 0.7 | 0.6 | 0.1 |
| 931.0 | A | 0.1 | 8.6 | 2.5 | 0.4 | 0.7 | 0.6 |
| 947.8 | A | 3.4 | 1.2 | 3.2 | 0.5 | 0.2 | 0.7 |
| 955.7 | A | 13.0 | 11.3 | 14.7 | 0.8 | 0.1 | 0.7 |
| 968.0 | A | 27.4 | 8.1 | 15.5 | 0.0 | 0.1 | 0.5 |
| 974.3 | A | 2.2 | 1.2 | 0.7 | 0.3 | 0.0 | 0.0 |
| 981.8 | A | 84.8 | 100.0 | 81.3 | 0.0 | 0.6 | 0.2 |

The polar modes' values are for transverse waves, and a geometry that makes a longitudinal or an oblique wave would shift them.

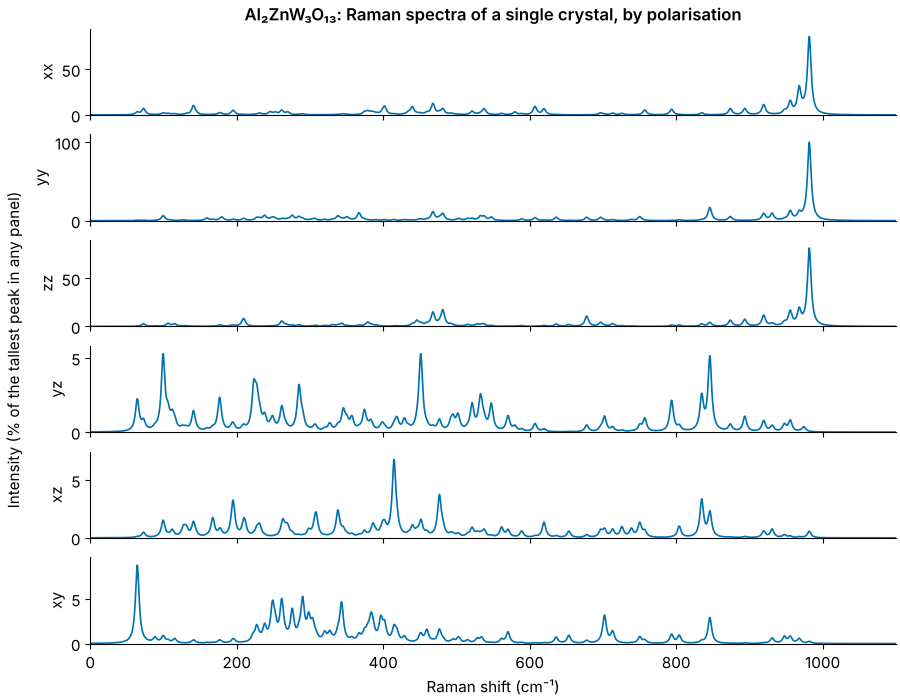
The Raman spectra of a single crystal of polymorph F2 of Al2ZnW3O13 at 532 nm and 300 K, with resonance left out. Each panel's two letters are the Cartesian axes along which the incoming and the scattered light are polarised, and each has its own scale. Lines are drawn 6 cm⁻¹ wide.
